# The electronic properties of each polymorph of KY6AgAuBr21

The nominal charges in KY6AgAuBr21 are K +1, Y +3, Ag +1, Au +1 and Br -1. A search with a learned interatomic potential found its low states, of which a few were chosen to stand for the rest. The states were relaxed in DFT (VASP 6.6.1, r²SCAN+rVV10, PAW, a cutoff of 600 eV, no spin-orbit coupling and no U), keeping their symmetry. They were picked by the potential's energies, as the lowest states of the close polymorphs and of some unlike ones, with samples of the orderings, so some low states are left out. The relaxations used a coarser k-mesh than the final energies and bands. A structure is given by its space group, its conventional cell in Å and degrees, and one atom of each site, with its Wyckoff position and fractional coordinates. Wave vectors and meshes refer to the primitive cell that was calculated, which isn't always the one printed. An atom's neighbours are those within 1.2 times the distance of its nearest, with each distance scaled by the two atoms' covalent radii, and any within the sum of those radii.

The states, with their space group (at a looser tolerance than in the listed structures), their energy in meV per atom above the lowest in DFT and in the learned potential, their volume in Å³/atom, and their r²SCAN+rVV10 gap in eV:
F3-1 (an ordered state), P1: 0.0, +0.1, 33.58, 3.12 (5.35 in the hybrid)
F2-1 (one ordering of polymorph F2), P1: 0.0, +0.1, 33.52, 3.12 (5.38 in the hybrid)
F1-1 (one ordering of polymorph F1), P-1: +0.2, 0.0, 33.45, 3.29 (5.54 in the hybrid)
F2-6 (an ordered state), P1: +0.3, +1.3, 33.53, 3.17 (5.28 in the hybrid)
F2-2 (an ordering of polymorph F2), P1: +0.5, +0.7, 33.64, 3.21 (5.32 in the hybrid)
F2-3 (an ordered state), P1: +0.5, +0.8, 33.59, 3.12 (5.35 in the hybrid)
F2-4 (an ordered state), P1: +0.6, +0.9, 33.57, 3.23 (5.35 in the hybrid)
F3-2 (an ordering of polymorph F3), P1: +1.9, +1.4, 33.75, 3.17 (5.38 in the hybrid)
S16 (an ordered state), P1: +2.0, +1.5, 33.68, 3.29 (5.55 in the hybrid)
F1-3 (an ordering of polymorph F1), P1: +2.1, +1.3, 33.41, 3.36 (5.61 in the hybrid)
S25 (an ordered state), P1: +2.3, +2.2, 33.82, 3.16 (5.39 in the hybrid)
F3-3 (an ordered state of polymorph F1), P1: +3.3, +2.4, 33.34, 3.31 (5.61 in the hybrid)
F2-13 (an ordering of polymorph F2), P1: +4.4, +4.2, 33.44, 3.16 (5.46 in the hybrid)
F3-6 (an ordering of polymorph F3), P1: +4.5, +3.6, 33.97, 3.32 (5.41 in the hybrid)
S123 (an ordered state), P1: +6.1, +5.2, 30.46, 3.37 (5.47 in the hybrid)
F1-7 (an ordering of polymorph F1), P1: +6.3, +5.3, 33.61, 3.10 (5.22 in the hybrid)
F1-11 (an ordering of polymorph F1), P1: +6.7, +6.3, 33.69, 3.20 (5.36 in the hybrid)
F1-SQS (a special quasirandom structure of polymorph F1), P1: +11.7, +10.0, 33.61, 3.12 (5.29 in the hybrid)
S1208 (an ordered state), P1: +15.9, +16.7, 30.19, 3.21 (5.36 in the hybrid)
S1391 (an ordered state), P1: +21.3, +18.6, 33.82, 3.63 (5.86 in the hybrid)
The hybrid's share of exact exchange is 1/ε∞. For F1-1, S16, S123, F1-SQS, S1208, S1391, F1-11, F1-3, F1-7, F3-3, F2-1, F2-13, F2-2, S25, F3-2, F3-6, F2-3, F2-4 and F2-6 it was taken from another low structure's ε∞. Any other ordering takes its framework's.

The polymorphs in DFT, with the static energy of the lowest state calculated for each, in meV per atom above the lowest of all and then against the competing mixture:
F3-1: 0.0, +30.8
F2: 0.0, +30.9
F1: +0.2, +31.1
F2-6: +0.3, +31.1
F2-3: +0.5, +31.4
F2-4: +0.6, +31.4
F3: +1.9, +32.7
S16: +2.0, +32.9
S25: +2.3, +33.2
S123: +6.1, +36.9
S1208: +15.9, +46.8
S1391: +21.3, +52.1
With the potential's free energies shifted by DFT, the lowest polymorph with DFT and its free energy above the products in meV per atom are F3-1 at +29.7 at 100 K, F2 at +27.0 at 300 K, F2 at +25.0 at 450 K, F3-1 at +22.8 at 600 K and F3-1 at +19.9 at 900 K.

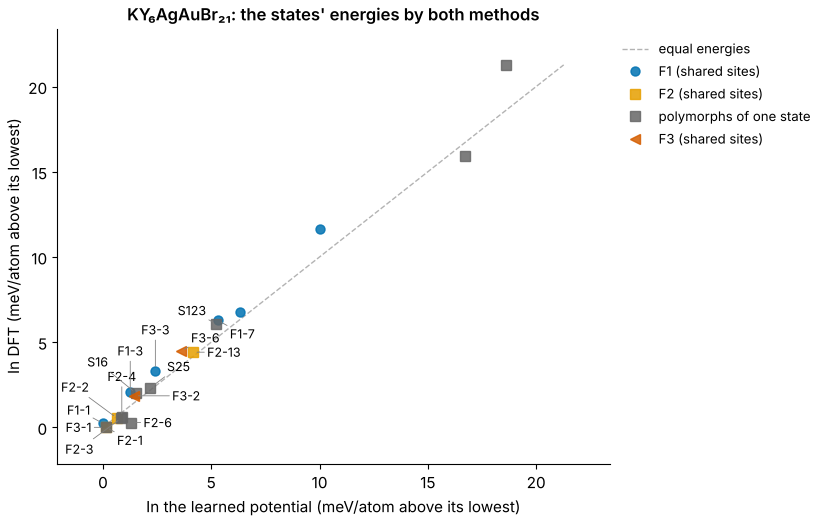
The static energies of the 20 states relaxed in r²SCAN+rVV10 against the learned potential's, by polymorph. DFT puts F3-1 lowest, and the potential's lowest of these, F1-1, 0.2 meV/atom above it. After a common shift the two differ by 0.8 meV/atom, as a root mean square.

## Each polymorph's properties

Each polymorph has its own properties, averaged over its own orderings and no others. An ordering's share is the potential's, for all the orderings that it stands for, times the Boltzmann factor of what DFT changes in the energy of its cell. Where one ordering's DFT energy is rough, its polymorph keeps the potential's shares, and DFT moves no weight. An error of 1 meV per atom in a large cell is several kT, so DFT's shares can fall on one ordering by chance, and the average under the potential's own shares follows in brackets. The spread is that over the orderings. The polymorphs' properties are for static structures, with no thermal expansion and no shift of the gap by vibrations.

Polymorph F3-1, which is taken as one ordered structure:
volume: 33.58 Å³/atom
r²SCAN+rVV10 gap: 3.116 eV
r²SCAN+rVV10 direct gap: 3.119 eV
gap in the hybrid: 5.354 eV
mean inverse hole mass: 0.03 per electron mass
mean inverse electron mass: 0.50 per electron mass
framework's ε∞: 3.36

Polymorph F2 at 100 K: F2-1 97%, F2-2 3.0%. That is 1.1 effective orderings, and DFT moved 0.2% of the weight.
volume: 33.53 Å³/atom, spread 0.02 (33.53)
r²SCAN+rVV10 gap: 3.125 eV, spread 0.014 (3.125)
r²SCAN+rVV10 direct gap: 3.128 eV, spread 0.014 (3.128)
gap in the hybrid: 5.378 eV, spread 0.010 (5.378)
mean inverse hole mass: 0.05 per electron mass, spread 0.01 (0.05)
mean inverse electron mass: 0.43 per electron mass, spread 0.01 (0.43)

Polymorph F2 at 200 K: F2-1 81%, F2-2 19%. That is 1.4 effective orderings, and DFT moved 0.7% of the weight.
volume: 33.54 Å³/atom, spread 0.04 (33.54)
r²SCAN+rVV10 gap: 3.138 eV, spread 0.033 (3.138)
r²SCAN+rVV10 direct gap: 3.141 eV, spread 0.032 (3.140)
gap in the hybrid: 5.369 eV, spread 0.022 (5.369)
mean inverse hole mass: 0.05 per electron mass, spread 0.01 (0.05)
mean inverse electron mass: 0.42 per electron mass, spread 0.02 (0.42)

Polymorph F2 at 300 K: F2-1 68%, F2-2 32%. That is 1.8 effective orderings, and DFT moved 0.7% of the weight.
volume: 33.56 Å³/atom, spread 0.05 (33.56)
r²SCAN+rVV10 gap: 3.149 eV, spread 0.039 (3.148)
r²SCAN+rVV10 direct gap: 3.151 eV, spread 0.038 (3.151)
gap in the hybrid: 5.361 eV, spread 0.027 (5.362)
mean inverse hole mass: 0.04 per electron mass, spread 0.01 (0.04)
mean inverse electron mass: 0.41 per electron mass, spread 0.03 (0.41)

Polymorph F2 at 450 K: F2-1 57%, F2-2 43%. That is 2.0 effective orderings, and DFT moved 0.5% of the weight.
volume: 33.57 Å³/atom, spread 0.06 (33.57)
r²SCAN+rVV10 gap: 3.158 eV, spread 0.041 (3.158)
r²SCAN+rVV10 direct gap: 3.160 eV, spread 0.041 (3.160)
gap in the hybrid: 5.355 eV, spread 0.029 (5.356)
mean inverse hole mass: 0.04 per electron mass, spread 0.02 (0.04)
mean inverse electron mass: 0.41 per electron mass, spread 0.03 (0.41)

Polymorph F2 at 600 K: F2-1 51%, F2-2 48%. That is 2.0 effective orderings, and DFT moved 0.6% of the weight.
volume: 33.58 Å³/atom, spread 0.06 (33.58)
r²SCAN+rVV10 gap: 3.163 eV, spread 0.042 (3.163)
r²SCAN+rVV10 direct gap: 3.166 eV, spread 0.041 (3.165)
gap in the hybrid: 5.352 eV, spread 0.030 (5.353)
mean inverse hole mass: 0.04 per electron mass, spread 0.02 (0.04)
mean inverse electron mass: 0.40 per electron mass, spread 0.03 (0.40)

Polymorph F2 at 750 K: F2-2 51%, F2-1 47%, F2-13 2.2%. That is 2.1 effective orderings, and DFT moved 0.9% of the weight.
volume: 33.58 Å³/atom, spread 0.06 (33.58)
r²SCAN+rVV10 gap: 3.166 eV, spread 0.041 (3.166)
r²SCAN+rVV10 direct gap: 3.168 eV, spread 0.041 (3.168)
gap in the hybrid: 5.352 eV, spread 0.032 (5.353)
mean inverse hole mass: 0.04 per electron mass, spread 0.02 (0.04)
mean inverse electron mass: 0.40 per electron mass, spread 0.03 (0.40)

Polymorph F2 at 900 K: F2-2 53%, F2-1 43%, F2-13 4.2%. That is 2.1 effective orderings, and DFT moved 1.3% of the weight.
volume: 33.58 Å³/atom, spread 0.06 (33.58)
r²SCAN+rVV10 gap: 3.168 eV, spread 0.041 (3.168)
r²SCAN+rVV10 direct gap: 3.170 eV, spread 0.040 (3.170)
gap in the hybrid: 5.353 eV, spread 0.035 (5.354)
mean inverse hole mass: 0.03 per electron mass, spread 0.02 (0.03)
mean inverse electron mass: 0.40 per electron mass, spread 0.03 (0.40)

Polymorph F2 at 1050 K: F2-2 53%, F2-1 40%, F2-13 6.7%. That is 2.2 effective orderings, and DFT moved 1.7% of the weight.
volume: 33.58 Å³/atom, spread 0.06 (33.57)
r²SCAN+rVV10 gap: 3.169 eV, spread 0.040 (3.169)
r²SCAN+rVV10 direct gap: 3.171 eV, spread 0.039 (3.171)
gap in the hybrid: 5.354 eV, spread 0.039 (5.356)
mean inverse hole mass: 0.03 per electron mass, spread 0.02 (0.03)
mean inverse electron mass: 0.39 per electron mass, spread 0.04 (0.39)

Polymorph F2 at 1200 K: F2-2 52%, F2-1 38%, F2-13 10%. That is 2.3 effective orderings, and DFT moved 2.0% of the weight.
volume: 33.57 Å³/atom, spread 0.07 (33.57)
r²SCAN+rVV10 gap: 3.170 eV, spread 0.039 (3.170)
r²SCAN+rVV10 direct gap: 3.172 eV, spread 0.039 (3.172)
gap in the hybrid: 5.357 eV, spread 0.042 (5.359)
mean inverse hole mass: 0.03 per electron mass, spread 0.01 (0.03)
mean inverse electron mass: 0.39 per electron mass, spread 0.04 (0.39)

Polymorph F2 at 1500 K: F2-2 50%, F2-1 34%, F2-13 16%. That is 2.6 effective orderings, and DFT moved 2.5% of the weight.
volume: 33.57 Å³/atom, spread 0.07 (33.56)
r²SCAN+rVV10 gap: 3.171 eV, spread 0.038 (3.171)
r²SCAN+rVV10 direct gap: 3.173 eV, spread 0.037 (3.173)
gap in the hybrid: 5.363 eV, spread 0.048 (5.366)
mean inverse hole mass: 0.03 per electron mass, spread 0.01 (0.03)
mean inverse electron mass: 0.38 per electron mass, spread 0.04 (0.38)

Polymorph F2 at 1800 K: F2-2 47%, F2-1 30%, F2-13 23%. That is 2.7 effective orderings, and DFT moved 2.6% of the weight.
volume: 33.56 Å³/atom, spread 0.08 (33.55)
r²SCAN+rVV10 gap: 3.171 eV, spread 0.036 (3.171)
r²SCAN+rVV10 direct gap: 3.173 eV, spread 0.036 (3.173)
gap in the hybrid: 5.370 eV, spread 0.053 (5.373)
mean inverse hole mass: 0.03 per electron mass, spread 0.01 (0.03)
mean inverse electron mass: 0.38 per electron mass, spread 0.04 (0.38)

Polymorph F1 at 100 K: F1-1 100%. That is 1.0 effective orderings, and DFT moved 0.4% of the weight.
volume: 33.45 Å³/atom, spread 0.00 (33.45)
r²SCAN+rVV10 gap: 3.295 eV, spread 0.001 (3.295)
r²SCAN+rVV10 direct gap: 3.300 eV, spread 0.001 (3.300)
gap in the hybrid: 5.535 eV, spread 0.001 (5.536)
mean inverse hole mass: 0.13 per electron mass, spread 0.00 (0.13)
mean inverse electron mass: 0.49 per electron mass, spread 0.00 (0.49)

Polymorph F1 at 200 K: F1-1 99%, F1-3 1.4%. That is 1.0 effective orderings, and DFT moved 8.6% of the weight.
volume: 33.45 Å³/atom, spread 0.01 (33.45)
r²SCAN+rVV10 gap: 3.296 eV, spread 0.008 (3.301)
r²SCAN+rVV10 direct gap: 3.301 eV, spread 0.007 (3.306)
gap in the hybrid: 5.537 eV, spread 0.009 (5.543)
mean inverse hole mass: 0.13 per electron mass, spread 0.01 (0.12)
mean inverse electron mass: 0.48 per electron mass, spread 0.02 (0.47)

Polymorph F1 at 300 K: F1-1 91%, F1-3 8.7%. That is 1.2 effective orderings, and DFT moved 18% of the weight.
volume: 33.45 Å³/atom, spread 0.01 (33.44)
r²SCAN+rVV10 gap: 3.300 eV, spread 0.019 (3.313)
r²SCAN+rVV10 direct gap: 3.305 eV, spread 0.017 (3.317)
gap in the hybrid: 5.542 eV, spread 0.022 (5.556)
mean inverse hole mass: 0.12 per electron mass, spread 0.03 (0.10)
mean inverse electron mass: 0.47 per electron mass, spread 0.05 (0.44)

Polymorph F1 at 450 K: F1-1 74%, F1-3 26%. That is 1.6 effective orderings, and DFT moved 20% of the weight.
volume: 33.44 Å³/atom, spread 0.02 (33.43)
r²SCAN+rVV10 gap: 3.312 eV, spread 0.030 (3.325)
r²SCAN+rVV10 direct gap: 3.316 eV, spread 0.027 (3.328)
gap in the hybrid: 5.555 eV, spread 0.035 (5.570)
mean inverse hole mass: 0.10 per electron mass, spread 0.05 (0.08)
mean inverse electron mass: 0.44 per electron mass, spread 0.07 (0.41)

Polymorph F1 at 600 K: F1-1 59%, F1-3 40%. That is 2.0 effective orderings, and DFT moved 17% of the weight.
volume: 33.44 Å³/atom, spread 0.03 (33.43)
r²SCAN+rVV10 gap: 3.319 eV, spread 0.038 (3.329)
r²SCAN+rVV10 direct gap: 3.323 eV, spread 0.035 (3.332)
gap in the hybrid: 5.563 eV, spread 0.048 (5.574)
mean inverse hole mass: 0.08 per electron mass, spread 0.06 (0.07)
mean inverse electron mass: 0.42 per electron mass, spread 0.08 (0.39)

Polymorph F1 at 750 K: F1-1 49%, F1-3 48%, F1-7 2.1%, F1-11 1.3%. That is 2.1 effective orderings, and DFT moved 13% of the weight.
volume: 33.44 Å³/atom, spread 0.04 (33.43)
r²SCAN+rVV10 gap: 3.321 eV, spread 0.049 (3.328)
r²SCAN+rVV10 direct gap: 3.324 eV, spread 0.045 (3.330)
gap in the hybrid: 5.563 eV, spread 0.068 (5.570)
mean inverse hole mass: 0.07 per electron mass, spread 0.06 (0.06)
mean inverse electron mass: 0.40 per electron mass, spread 0.09 (0.38)

Polymorph F1 at 900 K, from its state F3-3 alone, its lowest in free energy:
volume: 33.34 Å³/atom
r²SCAN+rVV10 gap: 3.307 eV
r²SCAN+rVV10 direct gap: 3.315 eV
gap in the hybrid: 5.609 eV
mean inverse hole mass: 0.05 per electron mass
mean inverse electron mass: 0.57 per electron mass

Polymorph F1 at 1050 K, from its state F3-3 alone, its lowest in free energy:
volume: 33.34 Å³/atom
r²SCAN+rVV10 gap: 3.307 eV
r²SCAN+rVV10 direct gap: 3.315 eV
gap in the hybrid: 5.609 eV
mean inverse hole mass: 0.05 per electron mass
mean inverse electron mass: 0.57 per electron mass

Polymorph F1 at 1200 K, from its state F3-3 alone, its lowest in free energy:
volume: 33.34 Å³/atom
r²SCAN+rVV10 gap: 3.307 eV
r²SCAN+rVV10 direct gap: 3.315 eV
gap in the hybrid: 5.609 eV
mean inverse hole mass: 0.05 per electron mass
mean inverse electron mass: 0.57 per electron mass

Polymorph F1 at 1500 K, from its state F3-3 alone, its lowest in free energy:
volume: 33.34 Å³/atom
r²SCAN+rVV10 gap: 3.307 eV
r²SCAN+rVV10 direct gap: 3.315 eV
gap in the hybrid: 5.609 eV
mean inverse hole mass: 0.05 per electron mass
mean inverse electron mass: 0.57 per electron mass

Polymorph F1 at 1800 K, from its state F3-3 alone, its lowest in free energy:
volume: 33.34 Å³/atom
r²SCAN+rVV10 gap: 3.307 eV
r²SCAN+rVV10 direct gap: 3.315 eV
gap in the hybrid: 5.609 eV
mean inverse hole mass: 0.05 per electron mass
mean inverse electron mass: 0.57 per electron mass

Polymorph F2-6, which is taken as one ordered structure:
volume: 33.53 Å³/atom
r²SCAN+rVV10 gap: 3.169 eV
r²SCAN+rVV10 direct gap: 3.187 eV
gap in the hybrid: 5.283 eV
mean inverse hole mass: 0.05 per electron mass
mean inverse electron mass: 0.37 per electron mass

Polymorph F2-3, which is taken as one ordered structure:
volume: 33.59 Å³/atom
r²SCAN+rVV10 gap: 3.116 eV
r²SCAN+rVV10 direct gap: 3.118 eV
gap in the hybrid: 5.354 eV
mean inverse hole mass: 0.03 per electron mass
mean inverse electron mass: 0.56 per electron mass

Polymorph F2-4, which is taken as one ordered structure:
volume: 33.57 Å³/atom
r²SCAN+rVV10 gap: 3.228 eV
r²SCAN+rVV10 direct gap: 3.251 eV
gap in the hybrid: 5.351 eV
mean inverse hole mass: 0.15 per electron mass
mean inverse electron mass: 0.41 per electron mass

Polymorph F3 at 100 K: F3-2 100%. That is 1.0 effective orderings, and DFT moved under 0.05% of the weight.
volume: 33.75 Å³/atom, spread 0.00 (33.75)
r²SCAN+rVV10 gap: 3.166 eV, spread 0.001 (3.166)
r²SCAN+rVV10 direct gap: 3.171 eV, spread 0.001 (3.171)
gap in the hybrid: 5.383 eV, spread 0.000 (5.383)
mean inverse hole mass: 0.07 per electron mass, spread 0.00 (0.07)
mean inverse electron mass: 0.53 per electron mass, spread 0.00 (0.53)

Polymorph F3 at 200 K: F3-2 100%. That is 1.0 effective orderings, and DFT moved 1.7% of the weight.
volume: 33.75 Å³/atom, spread 0.01 (33.76)
r²SCAN+rVV10 gap: 3.167 eV, spread 0.010 (3.170)
r²SCAN+rVV10 direct gap: 3.172 eV, spread 0.010 (3.175)
gap in the hybrid: 5.383 eV, spread 0.002 (5.383)
mean inverse hole mass: 0.07 per electron mass, spread 0.00 (0.07)
mean inverse electron mass: 0.53 per electron mass, spread 0.01 (0.53)

Polymorph F3 at 300 K: F3-2 97%, F3-6 2.7%. That is 1.1 effective orderings, and DFT moved 4.9% of the weight.
volume: 33.76 Å³/atom, spread 0.04 (33.77)
r²SCAN+rVV10 gap: 3.170 eV, spread 0.025 (3.178)
r²SCAN+rVV10 direct gap: 3.176 eV, spread 0.026 (3.184)
gap in the hybrid: 5.384 eV, spread 0.005 (5.385)
mean inverse hole mass: 0.07 per electron mass, spread 0.01 (0.07)
mean inverse electron mass: 0.53 per electron mass, spread 0.02 (0.54)

Polymorph F3 at 450 K: F3-2 90%, F3-6 10%. That is 1.2 effective orderings, and DFT moved 8.2% of the weight.
volume: 33.77 Å³/atom, spread 0.07 (33.79)
r²SCAN+rVV10 gap: 3.181 eV, spread 0.045 (3.193)
r²SCAN+rVV10 direct gap: 3.187 eV, spread 0.047 (3.200)
gap in the hybrid: 5.386 eV, spread 0.009 (5.388)
mean inverse hole mass: 0.07 per electron mass, spread 0.01 (0.07)
mean inverse electron mass: 0.54 per electron mass, spread 0.04 (0.55)

Polymorph F3 at 600 K: F3-2 82%, F3-6 18%. That is 1.4 effective orderings, and DFT moved 9.2% of the weight.
volume: 33.79 Å³/atom, spread 0.08 (33.81)
r²SCAN+rVV10 gap: 3.193 eV, spread 0.058 (3.207)
r²SCAN+rVV10 direct gap: 3.200 eV, spread 0.061 (3.215)
gap in the hybrid: 5.388 eV, spread 0.012 (5.391)
mean inverse hole mass: 0.07 per electron mass, spread 0.02 (0.08)
mean inverse electron mass: 0.55 per electron mass, spread 0.05 (0.56)

Polymorph F3 at 750 K: F3-2 75%, F3-6 25%. That is 1.6 effective orderings, and DFT moved 9.0% of the weight.
volume: 33.81 Å³/atom, spread 0.10 (33.83)
r²SCAN+rVV10 gap: 3.205 eV, spread 0.066 (3.219)
r²SCAN+rVV10 direct gap: 3.212 eV, spread 0.070 (3.227)
gap in the hybrid: 5.391 eV, spread 0.013 (5.394)
mean inverse hole mass: 0.08 per electron mass, spread 0.02 (0.08)
mean inverse electron mass: 0.56 per electron mass, spread 0.06 (0.57)

Polymorph F3 at 900 K: F3-2 68%, F3-6 32%. That is 1.8 effective orderings, and DFT moved 8.3% of the weight.
volume: 33.82 Å³/atom, spread 0.10 (33.84)
r²SCAN+rVV10 gap: 3.215 eV, spread 0.071 (3.228)
r²SCAN+rVV10 direct gap: 3.223 eV, spread 0.075 (3.237)
gap in the hybrid: 5.393 eV, spread 0.014 (5.395)
mean inverse hole mass: 0.08 per electron mass, spread 0.02 (0.09)
mean inverse electron mass: 0.57 per electron mass, spread 0.06 (0.58)

Polymorph F3 at 1050 K: F3-2 62%, F3-6 38%. That is 1.9 effective orderings, and DFT moved 7.5% of the weight.
volume: 33.83 Å³/atom, spread 0.11 (33.85)
r²SCAN+rVV10 gap: 3.224 eV, spread 0.074 (3.235)
r²SCAN+rVV10 direct gap: 3.232 eV, spread 0.078 (3.245)
gap in the hybrid: 5.395 eV, spread 0.015 (5.397)
mean inverse hole mass: 0.08 per electron mass, spread 0.02 (0.09)
mean inverse electron mass: 0.58 per electron mass, spread 0.06 (0.59)

Polymorph F3 at 1200 K: F3-2 57%, F3-6 43%. That is 2.0 effective orderings, and DFT moved 6.7% of the weight.
volume: 33.85 Å³/atom, spread 0.11 (33.86)
r²SCAN+rVV10 gap: 3.232 eV, spread 0.075 (3.242)
r²SCAN+rVV10 direct gap: 3.240 eV, spread 0.080 (3.251)
gap in the hybrid: 5.396 eV, spread 0.015 (5.398)
mean inverse hole mass: 0.09 per electron mass, spread 0.02 (0.09)
mean inverse electron mass: 0.59 per electron mass, spread 0.07 (0.59)

Polymorph F3 at 1500 K: F3-6 51%, F3-2 49%. That is 2.0 effective orderings, and DFT moved 5.4% of the weight.
volume: 33.86 Å³/atom, spread 0.11 (33.87)
r²SCAN+rVV10 gap: 3.244 eV, spread 0.076 (3.252)
r²SCAN+rVV10 direct gap: 3.253 eV, spread 0.081 (3.262)
gap in the hybrid: 5.399 eV, spread 0.015 (5.400)
mean inverse hole mass: 0.09 per electron mass, spread 0.02 (0.09)
mean inverse electron mass: 0.60 per electron mass, spread 0.07 (0.60)

Polymorph F3 at 1800 K: F3-6 57%, F3-2 43%. That is 2.0 effective orderings, and DFT moved 4.3% of the weight.
volume: 33.88 Å³/atom, spread 0.11 (33.89)
r²SCAN+rVV10 gap: 3.253 eV, spread 0.075 (3.259)
r²SCAN+rVV10 direct gap: 3.263 eV, spread 0.080 (3.270)
gap in the hybrid: 5.401 eV, spread 0.015 (5.402)
mean inverse hole mass: 0.09 per electron mass, spread 0.02 (0.10)
mean inverse electron mass: 0.60 per electron mass, spread 0.07 (0.61)

Polymorph S16, which is taken as one ordered structure:
volume: 33.68 Å³/atom
r²SCAN+rVV10 gap: 3.290 eV
r²SCAN+rVV10 direct gap: 3.291 eV
gap in the hybrid: 5.554 eV
mean inverse hole mass: 0.04 per electron mass
mean inverse electron mass: 0.46 per electron mass

Polymorph S25, which is taken as one ordered structure:
volume: 33.82 Å³/atom
r²SCAN+rVV10 gap: 3.155 eV
r²SCAN+rVV10 direct gap: 3.155 eV
gap in the hybrid: 5.388 eV
mean inverse hole mass: 0.02 per electron mass
mean inverse electron mass: 0.14 per electron mass

Polymorph S123, which is taken as one ordered structure:
volume: 30.46 Å³/atom
r²SCAN+rVV10 gap: 3.369 eV
r²SCAN+rVV10 direct gap: 3.377 eV
gap in the hybrid: 5.468 eV
mean inverse hole mass: 0.15 per electron mass
mean inverse electron mass: 0.18 per electron mass

Polymorph S1208, which is taken as one ordered structure:
volume: 30.19 Å³/atom
r²SCAN+rVV10 gap: 3.210 eV
r²SCAN+rVV10 direct gap: 3.227 eV
gap in the hybrid: 5.360 eV
mean inverse hole mass: 0.04 per electron mass
mean inverse electron mass: 0.66 per electron mass

Polymorph S1391, which is taken as one ordered structure:
volume: 33.82 Å³/atom
r²SCAN+rVV10 gap: 3.628 eV
r²SCAN+rVV10 direct gap: 3.636 eV
gap in the hybrid: 5.864 eV
mean inverse hole mass: 0.13 per electron mass
mean inverse electron mass: 0.33 per electron mass

The average r²SCAN+rVV10 gap of polymorph F1 at 300 K, as each ordering's share times its value:
F1-1: 0.9125 × 3.295 = 3.0064
F1-3: 0.0875 × 3.361 = 0.2941
The sum is 3.3005 over shares of 1.0000, which gives 3.301 eV.

The average r²SCAN+rVV10 gap of polymorph F2 at 300 K, as each ordering's share times its value:
F2-1: 0.6836 × 3.123 = 2.1347
F2-2: 0.3163 × 3.206 = 1.0141
The sum is 3.1488 over shares of 0.9999, which gives 3.149 eV.

The average r²SCAN+rVV10 gap of polymorph F2 at 900 K, as each ordering's share times its value:
F2-2: 0.5258 × 3.206 = 1.6858
F2-1: 0.4325 × 3.123 = 1.3506
F2-13: 0.0416 × 3.162 = 0.1317
The sum is 3.1680 over shares of 0.9999, which gives 3.168 eV.

The average r²SCAN+rVV10 gap of polymorph F3 at 300 K, as each ordering's share times its value:
F3-2: 0.9728 × 3.166 = 3.0802
F3-6: 0.0272 × 3.318 = 0.0902
The sum is 3.1704 over shares of 1.0000, which gives 3.170 eV.

The average r²SCAN+rVV10 gap of polymorph F3 at 900 K, as each ordering's share times its value:
F3-2: 0.6784 × 3.166 = 2.1480
F3-6: 0.3216 × 3.318 = 1.0672
The sum is 3.2152 over shares of 1.0000, which gives 3.215 eV.

The mean density of states of polymorph F1 at 300 K, per eV and atom, every 0.2 eV from -8 eV, with each ordering's valence top or Fermi level at 0:
0.00 0.00 0.00 0.00 0.00 0.00 0.00 0.00 0.00 0.00 0.00 0.00 0.00 0.00 0.12 0.20 0.01 0.00 0.00 0.00 0.03 0.36 0.76 1.12 1.17 1.63 1.87 1.86 1.64 1.59 1.59 1.74 1.84 1.79 1.61 1.27 0.87 0.52 0.34 0.15 0.23 0.02 0.00 0.00 0.00 0.00 0.00 0.00 0.00 0.00 0.00 0.00 0.00 0.00 0.00 0.00 0.05 0.42 0.87 0.84 0.78 0.91 1.07 1.05 0.35 0.21 0.16 0.39 0.78 0.98

The mean density of states of polymorph F1 at 900 K, per eV and atom, every 0.2 eV from -8 eV, with each ordering's valence top or Fermi level at 0:
0.00 0.00 0.00 0.00 0.00 0.00 0.00 0.00 0.00 0.00 0.00 0.00 0.00 0.00 0.01 0.19 0.13 0.00 0.00 0.00 0.00 0.06 0.68 1.18 1.15 1.60 1.90 1.89 1.60 1.55 1.59 1.72 1.91 1.81 1.75 1.32 0.67 0.46 0.55 0.37 0.25 0.02 0.00 0.00 0.00 0.00 0.00 0.00 0.00 0.00 0.00 0.00 0.00 0.00 0.00 0.00 0.04 0.36 0.79 0.77 0.79 0.91 1.04 1.06 0.59 0.18 0.14 0.27 0.65 1.00

The mean density of states of polymorph F2 at 300 K, per eV and atom, every 0.2 eV from -8 eV, with each ordering's valence top or Fermi level at 0:
0.00 0.00 0.00 0.00 0.00 0.00 0.00 0.00 0.00 0.00 0.00 0.00 0.00 0.08 0.19 0.06 0.00 0.00 0.02 0.15 0.28 0.46 0.87 1.13 1.30 1.74 1.88 1.75 1.57 1.57 1.67 1.79 1.73 1.73 1.53 1.16 0.61 0.43 0.17 0.21 0.23 0.02 0.00 0.00 0.00 0.00 0.00 0.00 0.00 0.00 0.00 0.00 0.00 0.00 0.00 0.04 0.24 0.64 0.86 0.82 0.73 0.94 1.01 0.84 0.36 0.15 0.22 0.53 0.86 1.04

The mean density of states of polymorph F2 at 900 K, per eV and atom, every 0.2 eV from -8 eV, with each ordering's valence top or Fermi level at 0:
0.00 0.00 0.00 0.00 0.00 0.00 0.00 0.00 0.00 0.00 0.00 0.00 0.00 0.06 0.18 0.09 0.00 0.00 0.02 0.14 0.27 0.44 0.85 1.12 1.29 1.71 1.88 1.77 1.55 1.54 1.67 1.82 1.74 1.71 1.56 1.18 0.65 0.45 0.21 0.21 0.22 0.02 0.00 0.00 0.00 0.00 0.00 0.00 0.00 0.00 0.00 0.00 0.00 0.00 0.00 0.03 0.22 0.60 0.86 0.82 0.74 0.92 1.01 0.83 0.43 0.17 0.19 0.50 0.84 1.03

The mean density of states of polymorph F3 at 300 K, per eV and atom, every 0.2 eV from -8 eV, with each ordering's valence top or Fermi level at 0:
0.00 0.00 0.00 0.00 0.00 0.00 0.00 0.00 0.00 0.00 0.00 0.00 0.00 0.01 0.17 0.15 0.01 0.00 0.00 0.05 0.17 0.57 1.04 1.18 1.60 1.90 1.92 1.68 1.52 1.58 1.80 1.89 1.72 1.57 1.35 0.80 0.57 0.28 0.20 0.40 0.20 0.02 0.00 0.00 0.00 0.00 0.00 0.00 0.00 0.00 0.00 0.00 0.00 0.00 0.00 0.01 0.29 0.80 0.88 0.76 0.76 1.09 1.10 0.63 0.18 0.15 0.28 0.69 1.08 1.19

The mean density of states of polymorph F3 at 900 K, per eV and atom, every 0.2 eV from -8 eV, with each ordering's valence top or Fermi level at 0:
0.00 0.00 0.00 0.00 0.00 0.00 0.00 0.00 0.00 0.00 0.00 0.00 0.00 0.00 0.12 0.17 0.04 0.00 0.00 0.04 0.14 0.46 0.91 1.15 1.47 1.84 1.93 1.74 1.56 1.57 1.74 1.86 1.76 1.59 1.44 0.96 0.60 0.39 0.23 0.38 0.25 0.02 0.00 0.00 0.00 0.00 0.00 0.00 0.00 0.00 0.00 0.00 0.00 0.00 0.00 0.01 0.21 0.68 0.86 0.79 0.78 1.01 1.06 0.72 0.31 0.17 0.25 0.60 0.97 1.15

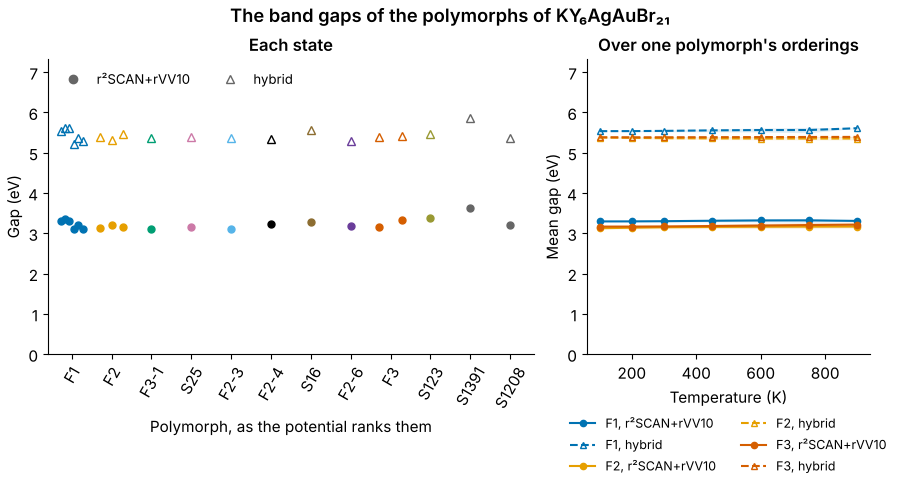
Left, the gaps of each polymorph's states that have DFT, with the hybrid's as triangles; in r²SCAN+rVV10 F1 has 3.10 to 3.36 eV, counting the cell that began quasirandom. Right, each polymorph with shared sites averaged over its own static orderings alone, with their spread shaded. In r²SCAN+rVV10 F1 has 3.30 eV at 300 K and 3.31 at 900 K; F2 has 3.15 eV at 300 K and 3.17 at 900 K; F3 has 3.17 eV at 300 K and 3.22 at 900 K. At some temperatures one state alone stands for F1.

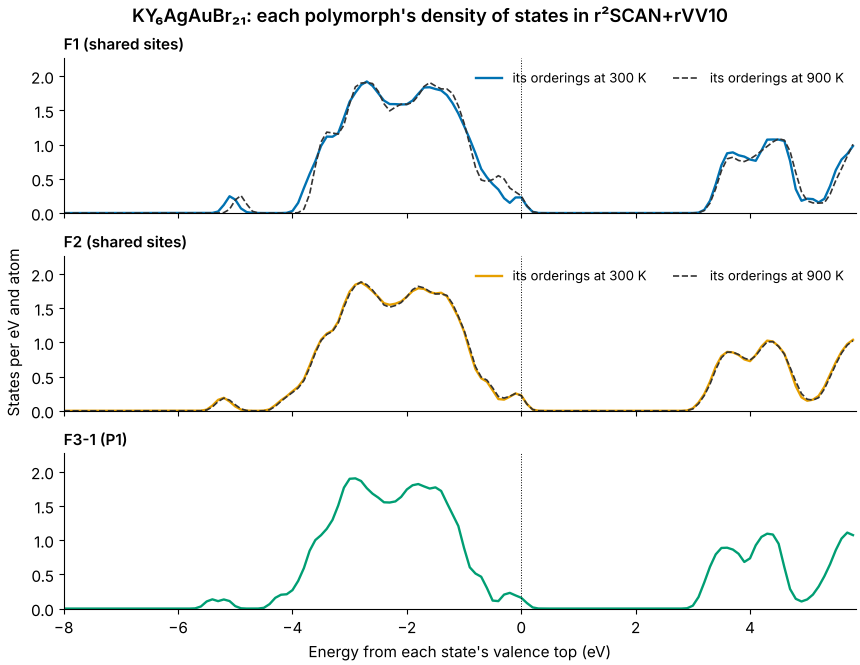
The density of states of F1, F2 and F3-1, the lowest 3 polymorphs in the potential at 300 K that have DFT. F1 and F2 are each averaged over their own static orderings, as weighted at 300 and 900 K, except that F1 at 900 K is its state F3-3 alone. Each state's valence top is put at 0, and each is smeared by 0.1 eV.
